# Raman spectra of a single crystal: MgAlAt5, polymorph S5

The nominal charges in MgAlAt5 are Mg +2, Al +3 and At -1.

The modes are from r²SCAN+rVV10, and the response to a field from r²SCAN, in our DFT code.

A single crystal shows a mode's Raman tensor entry by entry. With the laser polarised along i and the analyser along j, a line's area goes as the square of the entry ij, summed over a degenerate mode's partners, times (ν₀ − ν)⁴ (n + 1)/ν, as in a powder. The tensors are those calculated for the Raman spectrum, in the Cartesian axes of the relaxed cell, and are printed in its log.

The largest area is that of the mode at 100 cm⁻¹ (Ag) in the geometry zz, where the squared entry is 20.4486 Å⁴/amu. With that as 100, at 532 nm and 300 K, the areas are:

| cm⁻¹ | Symmetry | xx | yy | zz | yz | xz | xy |
| --- | --- | --- | --- | --- | --- | --- | --- |
| 17.2 | Ag | 17.6 | 22.7 | 0.0 | 0.0 | 2.4 | 0.0 |
| 18.0 | Ag | 0.0 | 0.0 | 0.0 | 0.2 | 0.0 | 15.5 |
| 27.5 | Ag | 1.7 | 0.9 | 1.7 | 0.0 | 0.3 | 0.0 |
| 28.7 | Ag | 28.1 | 9.6 | 3.0 | 0.1 | 0.3 | 0.0 |
| 29.6 | Ag | 0.1 | 0.0 | 0.0 | 17.9 | 0.0 | 7.4 |
| 32.5 | Ag | 0.3 | 0.0 | 5.6 | 0.0 | 0.1 | 0.0 |
| 36.3 | Ag | 3.9 | 0.6 | 0.8 | 0.0 | 6.9 | 0.2 |
| 37.1 | Ag | 0.0 | 0.0 | 0.0 | 1.2 | 0.2 | 17.1 |
| 39.1 | Ag | 0.0 | 0.0 | 0.0 | 0.8 | 0.1 | 5.2 |
| 41.5 | Ag | 3.5 | 2.4 | 1.9 | 0.1 | 3.7 | 1.1 |
| 44.1 | Ag | 17.0 | 7.5 | 5.1 | 0.0 | 10.7 | 0.1 |
| 46.5 | Ag | 0.0 | 0.0 | 0.0 | 2.5 | 0.0 | 0.3 |
| 47.1 | Ag | 0.4 | 0.9 | 0.0 | 0.0 | 2.0 | 0.0 |
| 48.1 | Ag | 0.1 | 0.2 | 0.1 | 0.0 | 0.3 | 0.0 |
| 49.0 | Ag | 0.0 | 0.0 | 0.0 | 1.0 | 0.0 | 0.0 |
| 53.2 | Ag | 0.0 | 4.1 | 1.6 | 25.0 | 0.4 | 2.7 |
| 53.7 | Ag | 0.0 | 27.3 | 12.0 | 4.9 | 3.7 | 0.5 |
| 55.3 | Ag | 0.2 | 6.6 | 1.5 | 0.4 | 0.1 | 0.5 |
| 57.0 | Ag | 0.1 | 9.3 | 3.2 | 1.9 | 1.5 | 0.7 |
| 57.6 | Ag | 0.1 | 0.0 | 0.0 | 0.2 | 0.0 | 3.6 |
| 60.2 | Ag | 6.4 | 0.0 | 0.5 | 0.0 | 0.0 | 0.0 |
| 60.8 | Ag | 2.4 | 0.1 | 0.1 | 0.3 | 0.0 | 0.0 |
| 63.3 | Ag | 0.3 | 0.9 | 0.1 | 0.5 | 0.3 | 0.1 |
| 63.9 | Ag | 0.1 | 0.2 | 0.1 | 0.1 | 0.0 | 0.0 |
| 70.7 | Ag | 0.0 | 0.0 | 0.0 | 0.1 | 0.0 | 7.9 |
| 74.8 | Ag | 0.2 | 0.1 | 0.0 | 0.0 | 0.0 | 0.0 |
| 79.5 | Ag | 0.0 | 0.0 | 0.0 | 0.0 | 0.0 | 0.0 |
| 80.3 | Ag | 8.5 | 8.2 | 81.0 | 0.0 | 0.0 | 0.0 |
| 99.5 | Ag | 34.9 | 72.3 | 100.0 | 0.0 | 0.0 | 0.0 |
| 103.7 | Ag | 0.0 | 0.0 | 0.0 | 0.3 | 0.0 | 0.2 |
| 152.0 | Ag | 0.0 | 0.0 | 0.0 | 0.0 | 0.0 | 0.0 |
| 185.9 | Ag | 0.0 | 0.0 | 0.0 | 0.0 | 0.0 | 0.0 |
| 187.7 | Ag | 0.1 | 0.6 | 0.3 | 0.0 | 0.4 | 0.0 |
| 204.2 | Ag | 0.0 | 0.0 | 0.0 | 0.0 | 0.0 | 0.0 |
| 251.9 | Ag | 0.0 | 0.0 | 0.0 | 0.1 | 0.0 | 0.1 |
| 265.1 | Ag | 0.0 | 0.0 | 0.0 | 0.3 | 0.0 | 0.3 |
| 294.0 | Ag | 8.8 | 3.5 | 4.4 | 0.0 | 0.0 | 0.0 |
| 367.9 | Ag | 0.0 | 0.0 | 0.0 | 0.0 | 0.0 | 0.0 |
| 390.6 | Ag | 1.4 | 2.5 | 0.7 | 0.0 | 0.0 | 0.0 |

The Raman tensors are static ones, which hold for a laser well below the crystal's electronic transitions. On its k-mesh, r²SCAN+rVV10 gives 1.82 eV for both the gap and the smallest direct gap. The r²SCAN run for the field gives a gap of 1.86 eV on its own mesh. The laser's 2.33 eV is above every gap calculated here, so the crystal is likely to absorb the light and scatter it resonantly.

These gaps are only a guide to where absorption starts, since semilocal functionals tend to make gaps too small, a k-mesh can miss the band edges, and excitons are left out. The modes' frequencies and symmetries don't depend on the laser, but the strengths are those of scattering far from resonance, and a spectrum measured with this laser may have different ones.

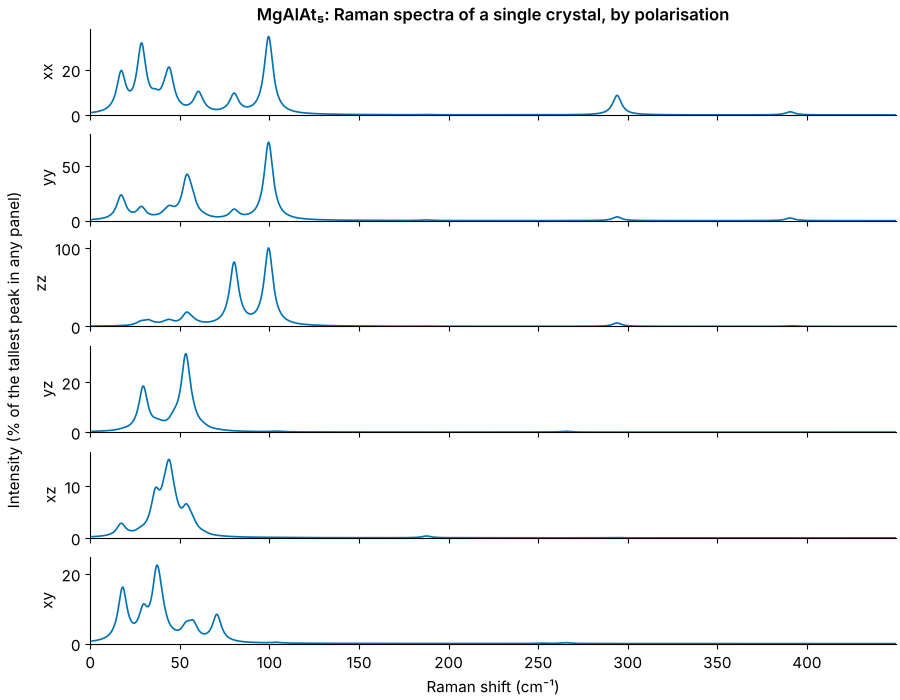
The Raman spectra of a single crystal of polymorph S5 of MgAlAt5 at 532 nm and 300 K, with resonance left out. Each panel's two letters are the Cartesian axes along which the incoming and the scattered light are polarised, and each has its own scale. Lines are drawn 6 cm⁻¹ wide.
